# Bound pairs of defects: Na15TaVSbO15, polymorph F1

The nominal charges in Na15TaVSbO15 are Na +1, Ta +5, V +5, Sb +5 and O -2.

Defects of opposite charge attract, and two antisites that undo each other can sit side by side. So the cheapest neutral exchanges or pairs of vacancies were put in one cell and relaxed, the first on its chosen site and the second on the nearest site of its kind. A vacancy near its own interstitial wasn't tried. Such a pair may heal, but where it doesn't it can be much cheaper than the two apart. Such a cell is neutral, but its dipole still meets its images. That is taken away as for two point charges, of the size that the two have when apart, in the static permittivity, and half of it joins the error bar, taken at their nominal charges if those are larger.

The supercell of 66 atoms, the settings of VASP's r²SCAN+rVV10, the formation energy and the crystal's chemical potentials are those of the native point defects. There the perfect cell's energy was −581.4276 eV, and HSE06's band edges gave E_v = 0.542 eV and a gap of 3.56 eV.

## The Sb-on-Ta antisite with the Ta-on-Sb antisite

The two sites are 5.54 Å apart in the perfect crystal. VASP printed this energy after each step of the relaxation, in eV, and then these last iterations.

```
   1 F= -.58088382E+03 E0= -.58088382E+03  d E =-.194581E-14
   1 F= -.58098761E+03 E0= -.58098761E+03  d E =-.580988E+03
   2 F= -.58111407E+03 E0= -.58111407E+03  d E =-.581114E+03
   3 F= -.58112472E+03 E0= -.58112472E+03  d E =-.581125E+03
   4 F= -.58112749E+03 E0= -.58112749E+03  d E =-.581127E+03
   5 F= -.58112841E+03 E0= -.58112841E+03  d E =-.581128E+03
   6 F= -.58112887E+03 E0= -.58112887E+03  d E =-.581129E+03
   7 F= -.58112962E+03 E0= -.58112962E+03  d E =-.581130E+03
   8 F= -.58111766E+03 E0= -.58111766E+03  d E =-.581118E+03
   9 F= -.58113063E+03 E0= -.58113063E+03  d E =-.581131E+03
  10 F= -.58113086E+03 E0= -.58113086E+03  d E =-.581131E+03
   1 F= -.58113104E+03 E0= -.58113104E+03  d E =-.404167E-13

       N       E                     dE             d eps       ncg     rms          rms(c)
DAV:   1    -0.581135972353E+03   -0.58114E+03   -0.25065E-01   480   0.170E+00    0.471E-01
DAV:   2    -0.581132300756E+03    0.36716E-02   -0.16223E-02   480   0.505E-01    0.266E-01
DAV:   3    -0.581131430018E+03    0.87074E-03   -0.31184E-03   508   0.199E-01    0.186E-01
DAV:   4    -0.581131096097E+03    0.33392E-03   -0.11174E-03   468   0.119E-01    0.752E-02
DAV:   5    -0.581131036592E+03    0.59506E-04   -0.49131E-04   400   0.769E-02
   1 F= -.58113104E+03 E0= -.58113104E+03  d E =-.404167E-13

  free  energy   TOTEN  =      -581.13103659 eV
  energy  without entropy=     -581.13103659  energy(sigma->0) =     -581.13103659
```

With the other k-point the same atoms gave this.

```
   1 F= -.58114326E+03 E0= -.58114326E+03  d E =-.441580E-34
```

Among the native defects, the two relaxed states gave these values.

| State | E_defect − E_perfect (eV) | Far atoms' constant (V) | E_corr (eV) | E_f against the pure elements, at E_F = 0 (eV) |
|---|---|---|---|---|
| Sb-on-Ta antisite at 0 | 28.026 | 0.000 | 0.000 | 5.15 |
| Ta-on-Sb antisite at 0 | −27.730 | 0.000 | 0.000 | −4.86 |

The pair's cell lies −581.1310 − (−581.4276) = 0.297 eV from the perfect one, and its largest force ended at 0.018 eV/Å. The relaxation and the second sampling of k took 10 min of wall time on 16 CPU cores. Far apart the two are cheapest at charges 0 and 0, where they cost (28.026) + (0.000) + (−27.730) + (0.000) = 0.296 eV, counting each one's difference and its correction. Their binding energy is 0.296 − (0.297) = 0.00 ± 0.01 eV, where a positive value means that they attract. The error bar covers the k-points, the corrections and the three relaxations, and leaves out strain between images and the functional. An exchange adds and removes nothing, so the pair costs 0.30 eV under any conditions.

## The Ta-on-V antisite with the V-on-Ta antisite

The two sites are 5.45 Å apart in the perfect crystal. VASP printed this energy after each step of the relaxation, in eV, and then these last iterations.

```
   1 F= -.57765827E+03 E0= -.57765827E+03  d E =-.284963E-37
   1 F= -.57917590E+03 E0= -.57917590E+03  d E =-.579176E+03
   2 F= -.57988227E+03 E0= -.57988227E+03  d E =-.579882E+03
   3 F= -.57985915E+03 E0= -.57985915E+03  d E =-.579859E+03
   4 F= -.57997199E+03 E0= -.57997199E+03  d E =-.579972E+03
   5 F= -.57997617E+03 E0= -.57997617E+03  d E =-.579976E+03
   6 F= -.57998282E+03 E0= -.57998282E+03  d E =-.579983E+03
   7 F= -.57998605E+03 E0= -.57998605E+03  d E =-.579986E+03
   8 F= -.57998698E+03 E0= -.57998698E+03  d E =-.579987E+03
   9 F= -.57998764E+03 E0= -.57998764E+03  d E =-.579988E+03
   1 F= -.57998816E+03 E0= -.57998816E+03  d E =-.215507E-56
   1 F= -.57998800E+03 E0= -.57998800E+03  d E =-.698039E-17
   1 F= -.57998808E+03 E0= -.57998808E+03  d E =-.136383E-16

       N       E                     dE             d eps       ncg     rms          rms(c)
...
DAV:   2    -0.579998502798E+03    0.27479E-01   -0.10208E-01   496   0.139E+00    0.729E-01
DAV:   3    -0.579992194237E+03    0.63086E-02   -0.25639E-02   616   0.626E-01    0.500E-01
DAV:   4    -0.579988583110E+03    0.36111E-02   -0.10752E-02   584   0.373E-01    0.171E-01
DAV:   5    -0.579988297045E+03    0.28607E-03   -0.47083E-03   512   0.210E-01    0.128E-01
DAV:   6    -0.579988116873E+03    0.18017E-03   -0.73510E-04   456   0.104E-01    0.700E-02
DAV:   7    -0.579988083156E+03    0.33718E-04   -0.36009E-04   392   0.642E-02
   1 F= -.57998808E+03 E0= -.57998808E+03  d E =-.136383E-16

  free  energy   TOTEN  =      -579.98808316 eV
  energy  without entropy=     -579.98808316  energy(sigma->0) =     -579.98808316
```

With the other k-point the same atoms gave this.

```
   1 F= -.57999640E+03 E0= -.57999640E+03  d E =-.574643E-13
```

Among the native defects, the two relaxed states gave these values.

| State | E_defect − E_perfect (eV) | Far atoms' constant (V) | E_corr (eV) | E_f against the pure elements, at E_F = 0 (eV) |
|---|---|---|---|---|
| Ta-on-V antisite at 0 | −35.196 | 0.000 | 0.000 | −0.60 |
| V-on-Ta antisite at 0 | 36.669 | 0.000 | 0.000 | 2.07 |

The pair's cell lies −579.9881 − (−581.4276) = 1.440 eV from the perfect one, and its largest force ended at 0.035 eV/Å. The relaxation and the second sampling of k took 13 min of wall time on 16 CPU cores. Far apart the two are cheapest at charges 0 and 0, where they cost (−35.196) + (0.000) + (36.669) + (0.000) = 1.472 eV, counting each one's difference and its correction. Their binding energy is 1.472 − (1.440) = 0.03 ± 0.01 eV, where a positive value means that they attract. The error bar covers the k-points, the corrections and the three relaxations, and leaves out strain between images and the functional. An exchange adds and removes nothing, so the pair costs 1.44 eV under any conditions.

## The Sb-on-V antisite with the V-on-Sb antisite

The two sites are 5.65 Å apart in the perfect crystal. VASP printed this energy after each step of the relaxation, in eV, and then these last iterations.

```
   1 F= -.57558311E+03 E0= -.57558311E+03  d E =-.371568E-22
   1 F= -.57781681E+03 E0= -.57781681E+03  d E =-.577817E+03
   2 F= -.57804864E+03 E0= -.57804864E+03  d E =-.578049E+03
   3 F= -.57807813E+03 E0= -.57807813E+03  d E =-.578078E+03
   4 F= -.57810764E+03 E0= -.57810764E+03  d E =-.578108E+03
   5 F= -.57811048E+03 E0= -.57811048E+03  d E =-.578110E+03
   6 F= -.57811306E+03 E0= -.57811306E+03  d E =-.578113E+03
   7 F= -.57811367E+03 E0= -.57811367E+03  d E =-.578114E+03
   8 F= -.57811422E+03 E0= -.57811422E+03  d E =-.578114E+03
   1 F= -.57811458E+03 E0= -.57811458E+03  d E =-.335073E-44

       N       E                     dE             d eps       ncg     rms          rms(c)
...
DAV:   2    -0.578125206947E+03    0.24608E-01   -0.12264E-01   488   0.138E+00    0.575E-01
DAV:   3    -0.578117184287E+03    0.80227E-02   -0.26425E-02   616   0.637E-01    0.394E-01
DAV:   4    -0.578115755685E+03    0.14286E-02   -0.15586E-02   592   0.369E-01    0.242E-01
DAV:   5    -0.578114947108E+03    0.80858E-03   -0.46969E-03   504   0.239E-01    0.947E-02
DAV:   6    -0.578114650861E+03    0.29625E-03   -0.60641E-04   456   0.135E-01    0.526E-02
DAV:   7    -0.578114582547E+03    0.68314E-04   -0.38723E-04   400   0.929E-02
   1 F= -.57811458E+03 E0= -.57811458E+03  d E =-.335073E-44

  free  energy   TOTEN  =      -578.11458255 eV
  energy  without entropy=     -578.11458255  energy(sigma->0) =     -578.11458255
```

With the other k-point the same atoms gave this.

```
   1 F= -.57813173E+03 E0= -.57813173E+03  d E =-.103416E-28
```

Among the native defects, the two relaxed states gave these values.

| State | E_defect − E_perfect (eV) | Far atoms' constant (V) | E_corr (eV) | E_f against the pure elements, at E_F = 0 (eV) |
|---|---|---|---|---|
| Sb-on-V antisite at 0 | −6.813 | 0.000 | 0.000 | 4.92 |
| V-on-Sb antisite at 0 | 10.146 | 0.000 | 0.000 | −1.58 |

The pair's cell lies −578.1146 − (−581.4276) = 3.313 eV from the perfect one, and its largest force ended at 0.042 eV/Å. The relaxation and the second sampling of k took 11 min of wall time on 16 CPU cores. Far apart the two are cheapest at charges 0 and 0, where they cost (−6.813) + (0.000) + (10.146) + (0.000) = 3.333 eV, counting each one's difference and its correction. Their binding energy is 3.333 − (3.313) = 0.02 ± 0.01 eV, where a positive value means that they attract. The error bar covers the k-points, the corrections and the three relaxations, and leaves out strain between images and the functional. An exchange adds and removes nothing, so the pair costs 3.31 eV under any conditions.

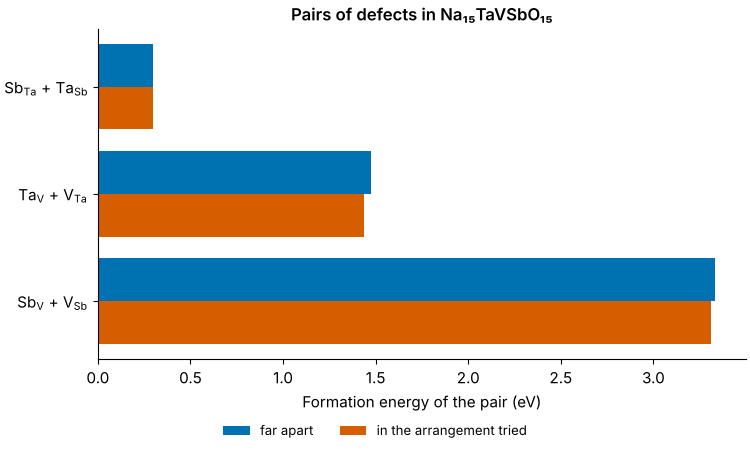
Each neutral pair's formation energy with its two defects far apart, and with the second on the nearest site of its kind to the first one's chosen site, which needn't be the closest pair in the crystal. The difference is their binding energy. A subscript is the site.

One arrangement of each pair was tried: the first defect on its chosen site, and the second on the nearest to that, which needn't be its own best. Another may bind more strongly.
